# Optical properties: Os5Pd3, polymorph S1

Os5Pd3 is treated as an alloy, with no charges.

It is one ordered structure, in space group R3m.



### Set-up

The cell has 16 atoms, and these vectors in Å, which fix the axes x, y and z and all fractional coordinates: a₁ = (-2.7360, 0.0000, 0.0000); a₂ = (1.3680, -2.3694, 0.0000); a₃ = (1.3680, 0.7898, 35.1388). The ground state is that of r²SCAN+rVV10 in VASP, at 600 eV on a 14×14×1 mesh, with 268 valence electrons.

```
       N       E                     dE             d eps       ncg     rms          rms(c)
DAV:   1     0.604301955398E+04    0.60430E+04   -0.18134E+05 17642   0.246E+03
DAV:   2    -0.204417522731E+02   -0.60635E+04   -0.58394E+04 17130   0.103E+03
DAV:   3    -0.782903809933E+03   -0.76246E+03   -0.72356E+03 28380   0.403E+02
DAV:   4    -0.840207315507E+03   -0.57304E+02   -0.54252E+02 28948   0.121E+02
DAV:   5    -0.847091972585E+03   -0.68847E+01   -0.65141E+01 29356   0.264E+01
DAV:   6    -0.848528086244E+03   -0.14361E+01   -0.13567E+01 29948   0.858E+00    0.234E+02
DAV:   7    -0.673980571090E+03    0.17455E+03   -0.61574E+01 23860   0.520E+01    0.202E+02
DAV:   8    -0.795012052003E+03   -0.12103E+03   -0.23801E+02 28908   0.948E+01    0.200E+02
DAV:   9    -0.674109115814E+03    0.12090E+03   -0.25209E+02 25579   0.569E+01    0.118E+02
DAV:  10    -0.670269593679E+03    0.38395E+01   -0.14252E+02 26031   0.451E+01    0.694E+01
DAV:  11    -0.677010174226E+03   -0.67406E+01   -0.61082E+01 23984   0.277E+01    0.339E+01
DAV:  12    -0.674809798762E+03    0.22004E+01   -0.10683E+01 26988   0.131E+01    0.338E+01
DAV:  13    -0.667635159635E+03    0.71746E+01   -0.97304E+00 27284   0.243E+01    0.335E+01
DAV:  14    -0.667405462931E+03    0.22970E+00   -0.13543E+01 27020   0.204E+01    0.263E+01
DAV:  15    -0.666721425045E+03    0.68404E+00   -0.24998E+00 23551   0.666E+00    0.244E+01
DAV:  16    -0.666053673740E+03    0.66775E+00   -0.21390E+00 26444   0.572E+00    0.223E+01
DAV:  17    -0.665393460729E+03    0.66021E+00   -0.29016E+00 25220   0.837E+00    0.183E+01
DAV:  18    -0.665667582636E+03   -0.27412E+00   -0.15975E+01 25460   0.138E+01    0.104E+01
DAV:  19    -0.664881035865E+03    0.78655E+00   -0.20075E+00 25620   0.875E+00    0.869E+00
DAV:  20    -0.664649221781E+03    0.23181E+00   -0.33185E-01 27941   0.298E+00    0.765E+00
DAV:  21    -0.664731417154E+03   -0.82195E-01   -0.15390E-01 28466   0.245E+00    0.654E+00
DAV:  22    -0.664655106821E+03    0.76310E-01   -0.14822E-01 28080   0.206E+00    0.506E+00
DAV:  23    -0.664456098821E+03    0.19901E+00   -0.16468E-01 27354   0.283E+00    0.340E+00
DAV:  24    -0.664439707967E+03    0.16391E-01   -0.94550E-02 26874   0.156E+00    0.268E+00
DAV:  25    -0.664415108991E+03    0.24599E-01   -0.52018E-02 24951   0.104E+00    0.194E+00
DAV:  26    -0.664422370012E+03   -0.72610E-02   -0.36884E-02 26067   0.878E-01    0.205E+00
DAV:  27    -0.664397762838E+03    0.24607E-01   -0.12169E-01 26423   0.180E+00    0.122E+00
DAV:  28    -0.664397459896E+03    0.30294E-03   -0.19831E-02 25548   0.581E-01    0.135E+00
DAV:  29    -0.664398511092E+03   -0.10512E-02   -0.52212E-03 28354   0.391E-01    0.140E+00
DAV:  30    -0.664394441676E+03    0.40694E-02   -0.21514E-02 25682   0.759E-01    0.108E+00
DAV:  31    -0.664395385193E+03   -0.94352E-03   -0.44120E-02 26509   0.995E-01    0.913E-01
DAV:  32    -0.664393318668E+03    0.20665E-02   -0.39165E-03 25679   0.342E-01    0.828E-01
DAV:  33    -0.664395628437E+03   -0.23098E-02   -0.17797E-03 26831   0.212E-01    0.888E-01
DAV:  34    -0.664389907911E+03    0.57205E-02   -0.93320E-03 25575   0.511E-01    0.304E-01
DAV:  35    -0.664390385117E+03   -0.47721E-03   -0.13097E-03 24955   0.218E-01    0.196E-01
DAV:  36    -0.664390784801E+03   -0.39968E-03   -0.15771E-03 23314   0.245E-01    0.294E-01
DAV:  37    -0.664390530797E+03    0.25400E-03   -0.95340E-04 24189   0.162E-01    0.240E-01
DAV:  38    -0.664390216288E+03    0.31451E-03   -0.73972E-04 22252   0.117E-01    0.114E-01
DAV:  39    -0.664390261195E+03   -0.44907E-04   -0.10621E-04 21732   0.440E-02    0.967E-02
DAV:  40    -0.664390247956E+03    0.13239E-04   -0.27049E-05 11588   0.286E-02    0.861E-02
DAV:  41    -0.664390233785E+03    0.14171E-04   -0.14039E-04 19442   0.690E-02    0.715E-02
DAV:  42    -0.664390234280E+03   -0.49417E-06   -0.75326E-05 17932   0.415E-02    0.728E-02
DAV:  43    -0.664390215341E+03    0.18939E-04   -0.33993E-05 16447   0.478E-02    0.448E-02
DAV:  44    -0.664390208048E+03    0.72925E-05   -0.10053E-05 10044   0.182E-02    0.311E-02
DAV:  45    -0.664390207166E+03    0.88235E-06   -0.69284E-06 10122   0.126E-02
   1 F= -.66439021E+03 E0= -.66434247E+03  d E =-.954802E-01
```

Its density was then held while many empty bands were found on other meshes. ε₂ is the sum of the squared dipoles of all the vertical transitions at each energy, broadened by Gaussians of 0.2 eV, and ε₁ follows from it by the Kramers–Kronig relation. This treats electrons and holes as independent, so it has no excitons, no local fields and no transitions that need a phonon. These are the optical run's main settings.

```
ENCUT = 600
NBANDS = 213
ISMEAR = 0
SIGMA = 0.2
METAGGA = R2SCAN
LUSE_VDW = True
BPARAM = 11.95
CPARAM = 0.0093
ICHARG = 11
LOPTICS = True
OMEGAMAX = 120
NEDOS = 12001
CSHIFT = 0.01
```

### Convergence

Bands cross the Fermi level, so there is no gap, and the free electrons screen light with a plasma energy ωp, which their velocities at the Fermi level set. The run has no spin. Magnetic order or a larger cell, which it doesn't allow, could open a gap. A run is complete up to its top band's lowest level, measured from the Fermi level, and VASP rounds the number of bands up to suit its processors.

On the 8×8×2 mesh VASP gives this tensor of ωp², in eV²:

```
 plasma frequency squared (from intraband transitions)
      28.120       0.000       0.000
       0.000      28.120      -0.000
       0.000      -0.000       8.842
```

On the 9×9×2 mesh VASP gives this tensor of ωp², in eV²:

```
 plasma frequency squared (from intraband transitions)
      37.551       0.000       0.000
       0.000      37.551      -0.000
       0.000      -0.000       5.489
```

On the 10×10×2 mesh VASP gives this tensor of ωp², in eV²:

```
 plasma frequency squared (from intraband transitions)
      60.725       0.000       0.000
       0.000      60.725      -0.000
       0.000      -0.000       6.698
```

| Mesh | Distinct points | Bands | Complete to (eV) | ωp² along x (eV²) | Along y | Along z |
| --- | --- | --- | --- | --- | --- | --- |
| 8×8×2 | 37 | 216 | 21.74 | 28.12 | 28.12 | 8.84 |
| 9×9×2 | 50 | 216 | 21.76 | 37.55 | 37.55 | 5.49 |
| 10×10×2 | 56 | 224 | 23.6 | 60.73 | 60.73 | 6.70 |

A metal's sums are rough, so the meshes are averaged. The free electrons add −ωp² / (ω (ω + iγ)) to the tensor, with an assumed damping γ of 0.1 eV. VASP's mean ωp² is 30.425 eV², whose root is 5.52 eV. That is rough, and its filling is smeared by 0.2 eV. The calculation of the carriers, which interpolates the bands to a far denser mesh, gave principal plasma energies of 2.736, 6.554 and 6.554 eV. Those are used from here on, along their own axes: 2.736 eV along (0.00, 0.00, 1.00), 6.554 eV along (-0.50, 0.87, 0.00) and 6.554 eV along (0.87, 0.50, 0.00).

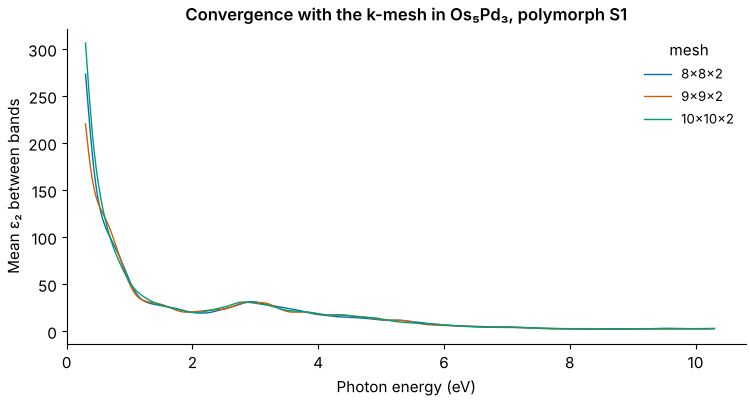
The mean ε₂ of transitions between bands on each k-mesh, as calculated, with no shift and no further smoothing.

### The spectrum

 These are rows of VASP's imaginary part, every 0.1 eV and then every 0.5, on the 10×10×2 mesh, which has only the transitions between bands.

```
  frequency dependent IMAGINARY DIELECTRIC FUNCTION (independent particle, no local field effects) density-density
     E(ev)      X         Y         Z
    0.100000  222.947464  222.947464  423.089623
    0.200000  280.473318  280.473318  568.213620
    0.300000  218.399794  218.399794  482.931310
    0.400000  146.188564  146.188564  358.877388
    0.500000   98.775725   98.775725  279.010994
    0.600000   70.214344   70.214344  227.670915
    0.700000   54.456829   54.456829  184.258734
    0.800000   46.391759   46.391759  146.153764
    0.900000   40.745514   40.745514  113.025960
    1.000000   35.745955   35.745955   85.720238
    1.100000   31.544539   31.544539   67.822227
    1.200000   27.497081   27.497081   58.899371
    1.300000   23.622188   23.622188   53.992331
    1.400000   20.917848   20.917848   49.283938
    1.500000   19.716478   19.716478   44.000761
    1.600000   19.667189   19.667189   38.514750
    1.700000   20.205541   20.205541   33.026248
    1.800000   20.476205   20.476205   27.806175
    1.900000   20.090426   20.090426   23.509141
    2.000000   19.727621   19.727621   20.826450
    2.100000   20.067940   20.067940   20.054540
    2.200000   21.208286   21.208286   20.761518
    2.300000   23.063510   23.063510   21.738652
    2.400000   25.243178   25.243178   21.964776
    2.500000   27.670230   27.670230   21.642501
    2.600000   30.784631   30.784631   21.648287
    2.700000   33.853948   33.853948   22.336225
    2.800000   35.155713   35.155713   23.263679
    2.900000   34.245204   34.245204   23.952636
    3.000000   32.318893   32.318893   24.620750
    3.100000   30.438058   30.438058   25.521162
    3.200000   28.537012   28.537012   25.992266
    3.300000   26.373035   26.373035   25.073775
    3.400000   24.402968   24.402968   22.823662
    3.500000   23.339406   23.339406   20.328099
    3.600000   23.215416   23.215416   18.425474
    3.700000   23.302428   23.302428   17.132815
    3.800000   22.935906   22.935906   16.198062
    3.900000   21.900483   21.900483   15.461015
    4.000000   20.478383   20.478383   14.840118
    4.100000   19.363705   19.363705   14.366468
    4.200000   19.017569   19.017569   14.170671
    4.300000   19.221696   19.221696   14.104990
    4.400000   19.198974   19.198974   13.730863
    4.500000   18.350715   18.350715   13.082993
    4.600000   17.074221   17.074221   12.716963
    4.700000   16.092756   16.092756   12.941493
    4.800000   15.344849   15.344849   13.564445
    4.900000   14.353218   14.353218   14.061607
    5.000000   12.960294   12.960294   13.852365
    5.100000   11.429024   11.429024   12.902551
    5.200000   10.125444   10.125444   11.858088
    5.300000    9.141024    9.141024   11.322644
    5.400000    8.378446    8.378446   11.260594
    5.500000    7.820634    7.820634   11.147063
    5.600000    7.501011    7.501011   10.676649
    5.700000    7.361171    7.361171    9.959203
    5.800000    7.245792    7.245792    9.087823
    5.900000    7.017880    7.017880    8.108297
    6.000000    6.649063    6.649063    7.201435
    6.100000    6.221012    6.221012    6.530848
    6.200000    5.882743    5.882743    6.056355
    6.300000    5.686154    5.686154    5.612499
    6.400000    5.482669    5.482669    5.139895
    6.500000    5.168272    5.168272    4.745091
    6.600000    4.857992    4.857992    4.528014
    6.700000    4.670302    4.670302    4.477119
    6.800000    4.610638    4.610638    4.506001
    6.900000    4.635485    4.635485    4.477163
    7.000000    4.609817    4.609817    4.280546
    7.100000    4.388926    4.388926    3.973298
    7.200000    4.012414    4.012414    3.713516
    7.300000    3.644456    3.644456    3.545040
    7.400000    3.395154    3.395154    3.387224
    7.500000    3.273851    3.273851    3.195895
    7.600000    3.211772    3.211772    3.014786
    7.700000    3.122454    3.122454    2.884200
    7.800000    2.994735    2.994735    2.786839
    7.900000    2.870563    2.870563    2.718118
    8.000000    2.730396    2.730396    2.722078
    8.100000    2.542754    2.542754    2.781639
    8.200000    2.371076    2.371076    2.802320
    8.300000    2.289109    2.289109    2.743332
    8.400000    2.304615    2.304615    2.643185
    8.500000    2.396298    2.396298    2.553270
    8.600000    2.525589    2.525589    2.508363
    8.700000    2.660643    2.660643    2.508080
    8.800000    2.777387    2.777387    2.523361
    8.900000    2.818100    2.818100    2.569033
    9.000000    2.745436    2.745436    2.692089
    9.100000    2.603971    2.603971    2.849919
    9.200000    2.467758    2.467758    2.946313
    9.300000    2.382604    2.382604    2.982100
    9.400000    2.357509    2.357509    3.010803
    9.500000    2.366939    2.366939    3.010159
    9.600000    2.400152    2.400152    2.935913
    9.700000    2.494707    2.494707    2.821516
    9.800000    2.666947    2.666947    2.738289
    9.900000    2.869580    2.869580    2.696237
   10.000000    3.032602    3.032602    2.664717
   10.100000    3.114725    3.114725    2.682834
   10.200000    3.134972    3.134972    2.821550
   10.300000    3.132120    3.132120    3.054902
   10.500000    3.073379    3.073379    3.358175
   11.000000    3.264269    3.264269    3.427811
   11.500000    3.338268    3.338268    2.996365
   12.000000    2.676316    2.676316    3.151778
   12.500000    2.495646    2.495646    2.994360
   13.000000    2.684237    2.684237    2.755833
   13.500000    2.306141    2.306141    2.557130
   14.000000    2.343192    2.343192    2.493888
   14.500000    2.316914    2.316914    2.632644
   15.000000    2.446925    2.446925    2.687959
   15.500000    2.198779    2.198779    2.715363
   16.000000    2.143965    2.143965    2.514934
   16.500000    2.184225    2.184225    3.363324
   17.000000    2.593673    2.593673    2.833781
   17.500000    3.390133    3.390133    3.238322
   18.000000    3.752476    3.752476    3.931158
   18.500000    3.944575    3.944575    2.979100
   19.000000    3.580103    3.580103    3.104364
   19.500000    3.967934    3.967934    3.238028
   20.000000    3.557597    3.557597    3.250400
   20.500000    3.096887    3.096887    2.872652
   21.000000    2.585008    2.585008    2.624815
   21.500000    2.144465    2.144465    2.338565
```

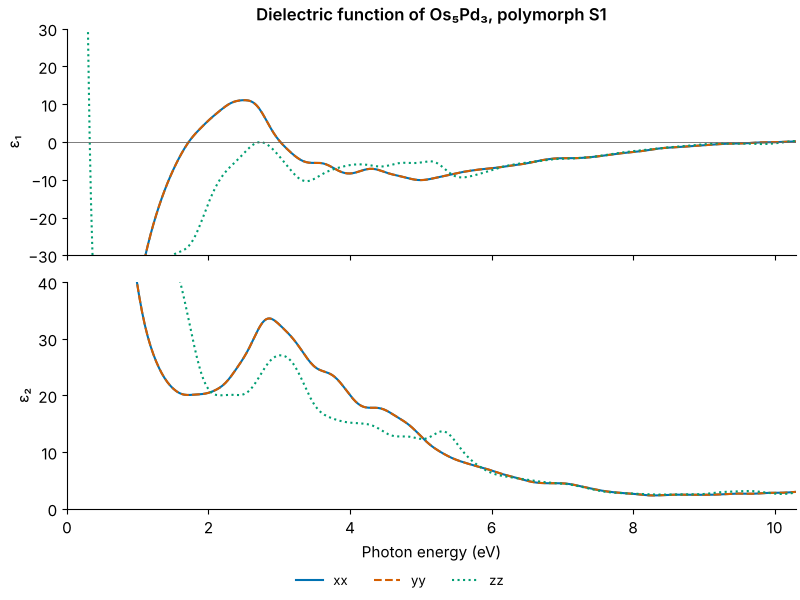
The real (top) and imaginary (bottom) diagonal parts of the dielectric tensor from independent transitions in r²SCAN+rVV10, with the free electrons' term. It is drawn from 0.1 eV, with the scales cut.

The table gives the tensor that results, in the axes above, each value as a mean over 0.02 eV. The complex index is n + ik = √ε, the absorption coefficient is α = 4πk/λ, and the reflectance face on is |(√ε − 1)/(√ε + 1)|². In the table n, k and α are those of the mean of the tensor's diagonal, and R is the mean over its three principal polarisations.

| Energy (eV) | ε₁ xx | ε₁ yy | ε₁ zz | ε₂ xx | ε₂ yy | ε₂ zz | n | k | α (1/µm) | R (%) |
| --- | --- | --- | --- | --- | --- | --- | --- | --- | --- | --- |
| 0.2 | -733.11 | -733.11 | 218.81 | 615.90 | 615.90 | 663.03 | 13.046 | 24.207 | 49.07 | 93.3 |
| 0.3 | -385.82 | -385.82 | 25.42 | 295.75 | 295.75 | 520.37 | 9.940 | 18.643 | 56.69 | 92.3 |
| 0.4 | -238.73 | -238.73 | -44.59 | 172.08 | 172.08 | 369.21 | 7.767 | 15.308 | 62.06 | 91.1 |
| 0.5 | -157.69 | -157.69 | -52.08 | 113.62 | 113.62 | 280.49 | 6.574 | 12.873 | 65.23 | 89.7 |
| 0.6 | -109.08 | -109.08 | -58.88 | 83.52 | 83.52 | 233.85 | 5.920 | 11.287 | 68.64 | 88.3 |
| 0.7 | -78.76 | -78.76 | -72.51 | 67.00 | 67.00 | 195.93 | 5.357 | 10.265 | 72.83 | 86.7 |
| 0.8 | -60.39 | -60.39 | -82.55 | 56.68 | 56.68 | 157.32 | 4.747 | 9.503 | 77.06 | 85.4 |
| 0.9 | -48.88 | -48.88 | -84.21 | 47.66 | 47.66 | 120.07 | 4.082 | 8.794 | 80.21 | 84.3 |
| 1.0 | -39.50 | -39.50 | -76.38 | 39.10 | 39.10 | 87.85 | 3.465 | 7.987 | 80.95 | 83.1 |
| 1.1 | -30.74 | -30.74 | -61.78 | 32.47 | 32.47 | 65.58 | 3.062 | 7.104 | 79.20 | 81.1 |
| 1.2 | -23.22 | -23.22 | -47.18 | 28.00 | 28.00 | 54.28 | 2.917 | 6.302 | 76.65 | 78.0 |
| 1.3 | -17.05 | -17.05 | -37.23 | 24.88 | 24.88 | 49.68 | 2.917 | 5.682 | 74.86 | 74.5 |
| 1.4 | -11.86 | -11.86 | -32.05 | 22.68 | 22.68 | 47.14 | 2.951 | 5.225 | 74.14 | 70.8 |
| 1.5 | -7.47 | -7.47 | -29.91 | 21.22 | 21.22 | 44.20 | 2.964 | 4.872 | 74.06 | 67.3 |
| 1.6 | -3.71 | -3.71 | -29.05 | 20.36 | 20.36 | 40.02 | 2.948 | 4.565 | 74.03 | 64.3 |
| 1.7 | -0.56 | -0.56 | -27.93 | 20.08 | 20.08 | 34.56 | 2.919 | 4.267 | 73.51 | 62.0 |
| 1.8 | 1.88 | 1.88 | -25.33 | 20.13 | 20.13 | 28.66 | 2.906 | 3.954 | 72.14 | 60.5 |
| 1.9 | 3.86 | 3.86 | -21.04 | 20.23 | 20.23 | 23.85 | 2.954 | 3.628 | 69.87 | 59.1 |
| 2.0 | 5.68 | 5.68 | -16.18 | 20.46 | 20.46 | 21.10 | 3.093 | 3.342 | 67.75 | 57.5 |
| 2.1 | 7.33 | 7.33 | -11.98 | 20.95 | 20.95 | 20.12 | 3.285 | 3.146 | 66.97 | 55.9 |
| 2.2 | 8.85 | 8.85 | -8.89 | 21.75 | 21.75 | 20.04 | 3.487 | 3.037 | 67.71 | 54.9 |
| 2.3 | 10.14 | 10.14 | -6.72 | 23.07 | 23.07 | 20.11 | 3.678 | 3.002 | 69.98 | 54.6 |
| 2.4 | 10.85 | 10.85 | -4.91 | 24.80 | 24.80 | 20.06 | 3.839 | 3.024 | 73.56 | 54.7 |
| 2.5 | 11.06 | 11.06 | -2.99 | 26.70 | 26.70 | 20.22 | 3.983 | 3.080 | 78.04 | 54.9 |
| 2.6 | 10.76 | 10.76 | -1.16 | 29.00 | 29.00 | 21.16 | 4.125 | 3.198 | 84.28 | 55.6 |
| 2.7 | 9.25 | 9.25 | -0.12 | 31.56 | 31.56 | 22.93 | 4.211 | 3.406 | 93.22 | 56.9 |
| 2.8 | 6.33 | 6.33 | -0.36 | 33.31 | 33.31 | 24.95 | 4.177 | 3.654 | 103.69 | 58.6 |
| 2.9 | 3.01 | 3.01 | -1.75 | 33.46 | 33.46 | 26.45 | 4.036 | 3.856 | 113.34 | 60.0 |
| 3.0 | 0.34 | 0.34 | -3.78 | 32.52 | 32.52 | 27.06 | 3.853 | 3.984 | 121.14 | 61.0 |
| 3.1 | -1.66 | -1.66 | -6.02 | 31.30 | 31.30 | 26.78 | 3.663 | 4.067 | 127.77 | 61.9 |
| 3.2 | -3.37 | -3.37 | -8.25 | 29.93 | 29.93 | 25.54 | 3.457 | 4.117 | 133.53 | 62.6 |
| 3.3 | -4.72 | -4.72 | -9.90 | 28.25 | 28.25 | 23.30 | 3.234 | 4.112 | 137.52 | 63.2 |
| 3.4 | -5.43 | -5.43 | -10.37 | 26.46 | 26.46 | 20.59 | 3.036 | 4.036 | 139.08 | 63.1 |
| 3.5 | -5.53 | -5.53 | -9.71 | 25.07 | 25.07 | 18.31 | 2.908 | 3.922 | 139.14 | 62.5 |
| 3.6 | -5.62 | -5.62 | -8.61 | 24.36 | 24.36 | 16.91 | 2.850 | 3.839 | 140.07 | 61.9 |
| 3.7 | -6.23 | -6.23 | -7.68 | 23.92 | 23.92 | 16.19 | 2.798 | 3.814 | 143.03 | 61.6 |
| 3.8 | -7.25 | -7.25 | -7.03 | 23.08 | 23.08 | 15.73 | 2.708 | 3.809 | 146.71 | 61.7 |
| 3.9 | -8.09 | -8.09 | -6.51 | 21.68 | 21.68 | 15.39 | 2.591 | 3.779 | 149.36 | 61.8 |
| 4.0 | -8.34 | -8.34 | -6.12 | 20.04 | 20.04 | 15.19 | 2.483 | 3.711 | 150.43 | 61.5 |
| 4.1 | -7.98 | -7.98 | -5.94 | 18.68 | 18.68 | 15.10 | 2.413 | 3.623 | 150.55 | 60.9 |
| 4.2 | -7.39 | -7.39 | -5.97 | 17.96 | 17.96 | 15.00 | 2.389 | 3.553 | 151.24 | 60.3 |
| 4.3 | -7.11 | -7.11 | -6.22 | 17.82 | 17.82 | 14.75 | 2.379 | 3.531 | 153.88 | 60.1 |
| 4.4 | -7.40 | -7.40 | -6.47 | 17.78 | 17.78 | 14.18 | 2.339 | 3.544 | 158.04 | 60.5 |
| 4.5 | -8.03 | -8.03 | -6.40 | 17.41 | 17.41 | 13.41 | 2.264 | 3.551 | 161.95 | 61.0 |
| 4.6 | -8.60 | -8.60 | -5.97 | 16.71 | 16.71 | 12.88 | 2.183 | 3.534 | 164.76 | 61.2 |
| 4.7 | -9.03 | -9.03 | -5.59 | 15.93 | 15.93 | 12.75 | 2.115 | 3.516 | 167.47 | 61.4 |
| 4.8 | -9.49 | -9.49 | -5.52 | 15.11 | 15.11 | 12.76 | 2.040 | 3.511 | 170.82 | 61.9 |
| 4.9 | -9.92 | -9.92 | -5.59 | 14.07 | 14.07 | 12.57 | 1.939 | 3.498 | 173.74 | 62.6 |
| 5.0 | -10.10 | -10.10 | -5.43 | 12.82 | 12.82 | 12.33 | 1.834 | 3.450 | 174.86 | 63.0 |
| 5.1 | -9.92 | -9.92 | -5.14 | 11.62 | 11.62 | 12.50 | 1.762 | 3.381 | 174.76 | 63.0 |
| 5.2 | -9.54 | -9.54 | -5.36 | 10.65 | 10.65 | 13.18 | 1.724 | 3.334 | 175.72 | 63.2 |
| 5.3 | -9.14 | -9.14 | -6.52 | 9.87 | 9.87 | 13.66 | 1.673 | 3.326 | 178.66 | 63.8 |
| 5.4 | -8.72 | -8.72 | -8.09 | 9.19 | 9.19 | 13.13 | 1.583 | 3.319 | 181.67 | 64.7 |
| 5.5 | -8.30 | -8.30 | -9.16 | 8.65 | 8.65 | 11.69 | 1.473 | 3.279 | 182.81 | 65.2 |
| 5.6 | -7.92 | -7.92 | -9.39 | 8.21 | 8.21 | 10.06 | 1.375 | 3.210 | 182.19 | 65.5 |
| 5.7 | -7.62 | -7.62 | -9.09 | 7.83 | 7.83 | 8.73 | 1.299 | 3.130 | 180.82 | 65.5 |
| 5.8 | -7.36 | -7.36 | -8.61 | 7.47 | 7.47 | 7.72 | 1.238 | 3.051 | 179.36 | 65.3 |
| 5.9 | -7.14 | -7.14 | -8.07 | 7.13 | 7.13 | 6.93 | 1.186 | 2.976 | 177.98 | 65.2 |
| 6.0 | -6.97 | -6.97 | -7.46 | 6.75 | 6.75 | 6.32 | 1.138 | 2.903 | 176.51 | 65.0 |
| 6.1 | -6.75 | -6.75 | -6.87 | 6.33 | 6.33 | 5.93 | 1.096 | 2.826 | 174.74 | 64.6 |
| 6.2 | -6.47 | -6.47 | -6.38 | 5.95 | 5.95 | 5.69 | 1.065 | 2.752 | 172.93 | 64.0 |
| 6.3 | -6.20 | -6.20 | -6.01 | 5.62 | 5.62 | 5.50 | 1.039 | 2.686 | 171.50 | 63.4 |
| 6.4 | -5.95 | -5.95 | -5.71 | 5.30 | 5.30 | 5.32 | 1.010 | 2.625 | 170.27 | 63.0 |
| 6.5 | -5.65 | -5.65 | -5.45 | 4.94 | 4.94 | 5.14 | 0.980 | 2.558 | 168.49 | 62.5 |
| 6.6 | -5.25 | -5.25 | -5.22 | 4.67 | 4.67 | 4.95 | 0.960 | 2.483 | 166.07 | 61.6 |
| 6.7 | -4.87 | -4.87 | -4.97 | 4.54 | 4.54 | 4.76 | 0.957 | 2.412 | 163.81 | 60.3 |
| 6.8 | -4.57 | -4.57 | -4.72 | 4.50 | 4.50 | 4.63 | 0.964 | 2.356 | 162.40 | 59.0 |
| 6.9 | -4.38 | -4.38 | -4.54 | 4.50 | 4.50 | 4.55 | 0.974 | 2.319 | 162.17 | 58.0 |
| 7.0 | -4.30 | -4.30 | -4.43 | 4.48 | 4.48 | 4.45 | 0.972 | 2.300 | 163.17 | 57.6 |
| 7.1 | -4.30 | -4.30 | -4.37 | 4.36 | 4.36 | 4.29 | 0.948 | 2.286 | 164.49 | 58.0 |
| 7.2 | -4.28 | -4.28 | -4.30 | 4.13 | 4.13 | 4.06 | 0.908 | 2.260 | 164.95 | 58.5 |
| 7.3 | -4.18 | -4.18 | -4.19 | 3.85 | 3.85 | 3.79 | 0.863 | 2.219 | 164.21 | 58.9 |
| 7.4 | -4.02 | -4.02 | -4.02 | 3.58 | 3.58 | 3.50 | 0.820 | 2.166 | 162.48 | 59.0 |
| 7.5 | -3.82 | -3.82 | -3.78 | 3.32 | 3.32 | 3.22 | 0.783 | 2.102 | 159.78 | 58.8 |
| 7.6 | -3.58 | -3.58 | -3.48 | 3.11 | 3.11 | 3.00 | 0.757 | 2.029 | 156.28 | 58.0 |
| 7.7 | -3.32 | -3.32 | -3.17 | 2.94 | 2.94 | 2.87 | 0.746 | 1.956 | 152.64 | 56.6 |
| 7.8 | -3.07 | -3.07 | -2.90 | 2.82 | 2.82 | 2.78 | 0.743 | 1.889 | 149.32 | 55.0 |
| 7.9 | -2.85 | -2.85 | -2.66 | 2.73 | 2.73 | 2.71 | 0.745 | 1.828 | 146.37 | 53.3 |
| 8.0 | -2.66 | -2.66 | -2.44 | 2.63 | 2.63 | 2.66 | 0.745 | 1.772 | 143.68 | 51.8 |
| 8.1 | -2.46 | -2.46 | -2.24 | 2.50 | 2.50 | 2.62 | 0.741 | 1.713 | 140.61 | 50.3 |
| 8.2 | -2.20 | -2.20 | -2.05 | 2.38 | 2.38 | 2.56 | 0.743 | 1.643 | 136.55 | 48.2 |
| 8.3 | -1.91 | -1.91 | -1.84 | 2.35 | 2.35 | 2.51 | 0.765 | 1.571 | 132.15 | 45.2 |
| 8.4 | -1.66 | -1.66 | -1.63 | 2.40 | 2.40 | 2.49 | 0.802 | 1.514 | 128.92 | 42.1 |
| 8.5 | -1.50 | -1.50 | -1.44 | 2.46 | 2.46 | 2.50 | 0.837 | 1.478 | 127.29 | 39.8 |
| 8.6 | -1.40 | -1.40 | -1.27 | 2.48 | 2.48 | 2.51 | 0.861 | 1.447 | 126.15 | 38.0 |
| 8.7 | -1.27 | -1.27 | -1.12 | 2.46 | 2.46 | 2.53 | 0.880 | 1.412 | 124.55 | 36.4 |
| 8.8 | -1.13 | -1.13 | -0.97 | 2.45 | 2.45 | 2.54 | 0.902 | 1.376 | 122.71 | 34.6 |
| 8.9 | -1.00 | -1.00 | -0.80 | 2.46 | 2.46 | 2.54 | 0.927 | 1.340 | 120.84 | 32.7 |
| 9.0 | -0.87 | -0.87 | -0.61 | 2.46 | 2.46 | 2.60 | 0.959 | 1.305 | 119.02 | 30.8 |
| 9.1 | -0.73 | -0.73 | -0.45 | 2.47 | 2.47 | 2.72 | 0.999 | 1.279 | 117.94 | 29.2 |
| 9.2 | -0.60 | -0.60 | -0.38 | 2.51 | 2.51 | 2.87 | 1.039 | 1.266 | 118.09 | 28.0 |
| 9.3 | -0.48 | -0.48 | -0.38 | 2.58 | 2.58 | 2.98 | 1.071 | 1.264 | 119.15 | 27.3 |
| 9.4 | -0.42 | -0.42 | -0.38 | 2.65 | 2.65 | 3.03 | 1.094 | 1.268 | 120.77 | 27.0 |
| 9.5 | -0.40 | -0.40 | -0.38 | 2.67 | 2.67 | 3.08 | 1.106 | 1.270 | 122.32 | 26.9 |
| 9.6 | -0.34 | -0.34 | -0.42 | 2.65 | 2.65 | 3.12 | 1.110 | 1.264 | 123.00 | 26.6 |
| 9.7 | -0.22 | -0.22 | -0.50 | 2.65 | 2.65 | 3.10 | 1.119 | 1.252 | 123.04 | 26.0 |
| 9.8 | -0.12 | -0.12 | -0.56 | 2.72 | 2.72 | 2.98 | 1.131 | 1.242 | 123.34 | 25.6 |
| 9.9 | -0.08 | -0.08 | -0.52 | 2.79 | 2.79 | 2.82 | 1.137 | 1.232 | 123.63 | 25.3 |
| 10.0 | -0.06 | -0.06 | -0.37 | 2.81 | 2.81 | 2.67 | 1.142 | 1.210 | 122.68 | 24.6 |
| 10.1 | 0.01 | 0.01 | -0.14 | 2.82 | 2.82 | 2.61 | 1.165 | 1.181 | 120.87 | 23.4 |
| 10.2 | 0.10 | 0.10 | 0.09 | 2.88 | 2.88 | 2.68 | 1.207 | 1.166 | 120.54 | 22.5 |
| 10.5 | 0.08 | 0.08 | 0.21 | 3.15 | 3.15 | 3.09 | 1.276 | 1.226 | 130.49 | 23.6 |
| 11.0 | 0.26 | 0.26 | 0.27 | 3.15 | 3.15 | 3.32 | 1.320 | 1.216 | 135.59 | 23.0 |
| 11.5 | -0.34 | -0.34 | -0.09 | 3.54 | 3.54 | 3.55 | 1.283 | 1.380 | 160.84 | 27.9 |
| 12.0 | -0.55 | -0.55 | -0.38 | 2.73 | 2.73 | 2.94 | 1.084 | 1.292 | 157.13 | 27.9 |
| 12.5 | -0.10 | -0.10 | -0.10 | 2.39 | 2.39 | 2.75 | 1.097 | 1.143 | 144.77 | 23.1 |
| 13.0 | 0.01 | 0.01 | 0.10 | 2.47 | 2.47 | 2.83 | 1.146 | 1.129 | 148.82 | 22.1 |
| 13.5 | 0.14 | 0.14 | 0.06 | 2.45 | 2.45 | 2.63 | 1.146 | 1.096 | 149.95 | 21.0 |
| 14.0 | 0.20 | 0.20 | 0.13 | 2.41 | 2.41 | 2.55 | 1.149 | 1.069 | 151.68 | 20.2 |
| 14.5 | 0.32 | 0.32 | 0.36 | 2.27 | 2.27 | 2.55 | 1.167 | 1.012 | 148.75 | 18.4 |
| 15.0 | 0.50 | 0.50 | 0.41 | 2.36 | 2.36 | 2.73 | 1.224 | 1.015 | 154.29 | 18.0 |
| 15.5 | 0.37 | 0.37 | 0.29 | 2.21 | 2.21 | 2.55 | 1.160 | 1.003 | 157.55 | 18.2 |
| 16.0 | 0.71 | 0.71 | 0.69 | 2.05 | 2.05 | 2.56 | 1.232 | 0.902 | 146.24 | 14.9 |
| 16.5 | 1.19 | 1.19 | 0.92 | 2.20 | 2.20 | 3.02 | 1.380 | 0.896 | 149.88 | 14.6 |
| 17.0 | 1.44 | 1.44 | 0.56 | 2.58 | 2.58 | 3.20 | 1.441 | 0.966 | 166.39 | 16.6 |
| 17.5 | 1.28 | 1.28 | 0.43 | 3.57 | 3.57 | 3.42 | 1.525 | 1.155 | 204.83 | 21.1 |
| 18.0 | 0.79 | 0.79 | -0.29 | 3.65 | 3.65 | 3.37 | 1.417 | 1.256 | 229.13 | 24.1 |
| 18.5 | 0.38 | 0.38 | -0.03 | 3.94 | 3.94 | 2.98 | 1.391 | 1.301 | 244.01 | 25.1 |
| 19.0 | -0.25 | -0.25 | -0.15 | 3.74 | 3.74 | 3.20 | 1.294 | 1.376 | 264.92 | 27.6 |
| 19.5 | -0.52 | -0.52 | -0.43 | 3.86 | 3.86 | 3.55 | 1.285 | 1.462 | 289.03 | 30.2 |
| 20.0 | -1.14 | -1.14 | -1.13 | 3.50 | 3.50 | 3.19 | 1.106 | 1.536 | 311.46 | 34.9 |
| 20.5 | -1.38 | -1.38 | -1.07 | 3.07 | 3.07 | 2.85 | 0.995 | 1.506 | 312.91 | 36.3 |
| 21.0 | -1.60 | -1.60 | -1.20 | 2.72 | 2.72 | 2.69 | 0.898 | 1.508 | 321.01 | 38.9 |
| 21.5 | -1.57 | -1.57 | -1.41 | 2.17 | 2.17 | 2.45 | 0.777 | 1.456 | 317.34 | 41.2 |

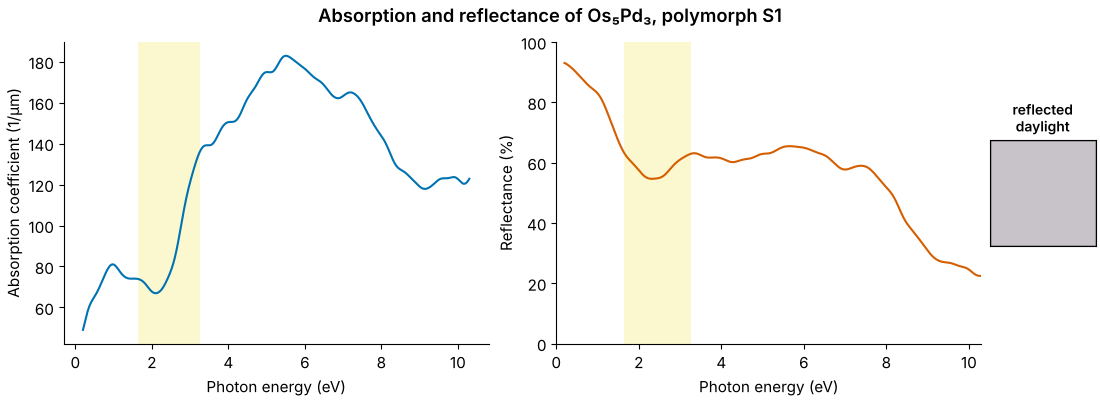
The absorption coefficient of the mean permittivity (left), and the reflectance face on as a mean over polarisations, smoothed by 0.05 eV (middle). Yellow marks the visible range. The square is the colour of reflected daylight.

Reflected daylight has the CIELAB coordinates L* 79, a* 3, b* -2, which is light grey.

These are the most prominent peaks of the mean ε₂ between bands below 10 eV, after smoothing by 0.1 eV.

| Energy (eV) | ε₂ |
| --- | --- |
| 2.92 | 30.53 |

### Energy loss and films

A fast electron loses energy in proportion to −Im(1/ε), which peaks at a plasmon, where ε₁ passes through zero. A peak at which ε₁ stays far from zero comes from transitions between bands, and the main plasmon can lie above the range shown. Local fields, which are left out, move such peaks.

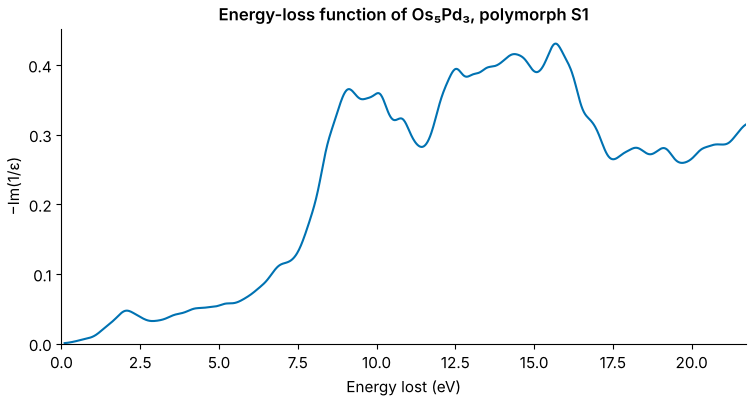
The loss function of the mean permittivity, as fast electrons would see it at small angles, smoothed by 0.1 eV.

| Peak (eV) | −Im(1/ε) | ε₁ there | ε₂ there |
| --- | --- | --- | --- |
| 9.12 | 0.37 | -0.61 | 2.57 |
| 15.68 | 0.43 | 0.46 | 2.20 |

A free-standing film of thickness d passes the share |(1 − r²) e^(iδ) / (1 − r² e^(2iδ))|² of the light, with r = (√ε − 1)/(√ε + 1) and δ = 2π √ε d/λ. The table gives it in %, for the mean permittivity.

| Wavelength (nm) | 5 nm | 20 nm | 50 nm |
| --- | --- | --- | --- |
| 193 | 41.3 | 3.4 | 0.0 |
| 248 | 26.6 | 1.8 | 0.0 |
| 355 | 23.5 | 2.3 | 0.0 |
| 405 | 21.0 | 2.4 | 0.1 |
| 486 | 30.0 | 5.6 | 0.6 |
| 589 | 41.5 | 9.5 | 1.4 |
| 656 | 43.0 | 9.5 | 1.2 |
| 1064 | 36.3 | 5.6 | 0.5 |
| 1550 | 23.9 | 2.9 | 0.2 |
| 2500 | 20.2 | 2.4 | 0.3 |

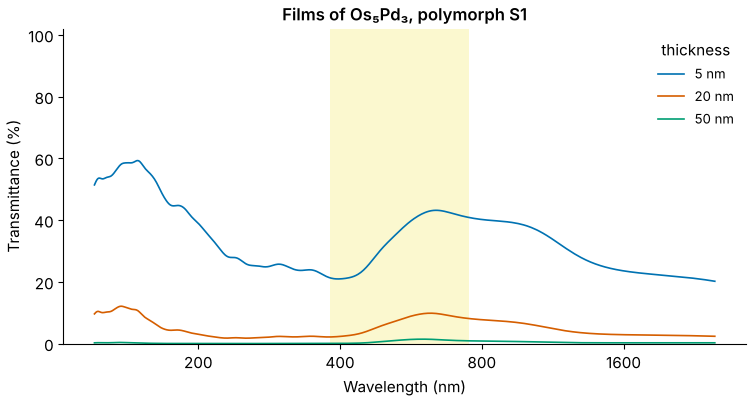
The transmittance of free-standing films of fine grains. Yellow marks the visible range.

### Error bars

Each value was found again on each mesh alone. Its error bar is their standard deviation. The meshes are close to each other, and all have the same count along a₃, so that covers only part of the sampling's error, and not the smearing, the functional or the assumed damping. Every mesh has the carriers' plasma energies, whose own error is left out.

|  | Value | 8×8×2 | 9×9×2 | 10×10×2 | ± |
| --- | --- | --- | --- | --- | --- |
| Plasma edge along x, where ε₁ first rises through zero (eV) | 1.72 | 1.71 | 1.69 | 1.79 | 0.05 |
| Plasma edge along y, where ε₁ first rises through zero (eV) | 1.72 | 1.71 | 1.69 | 1.79 | 0.05 |
| Reflectance at 193 nm (%) | 62.9 | 64.3 | 61.2 | 63.3 | 1.6 |
| Reflectance at 450 nm (%) | 57.8 | 56.8 | 57.7 | 59.1 | 1.2 |
| Reflectance at 589 nm (%) | 55.8 | 56.8 | 55.8 | 55.2 | 0.8 |
| Reflectance at 1550 nm (%) | 85.4 | 85.1 | 84.3 | 86.5 | 1.1 |

### Limits

n, k, α, the loss function and the films use the plain mean of ε, which is rough wherever ε₁ has unlike signs along the axes.
